# The orderings of Cs8Sr2Mn2HgPb3Br24 on framework F2

The nominal charges in Cs8Sr2Mn2HgPb3Br24 are Cs +1, Sr +2, Mn +2, Hg +2, Pb +2 and Br -1. This lists ways in which its elements can be arranged on one framework, each relaxed, atoms and cell together. These energies come from a learned interatomic potential, not from DFT, and are for static structures at zero pressure.

Framework F2 was taken from state S182. In its cell of 40 atoms, Mn, Sr, Hg and Pb share sites, which gives 1680 arrangements. With the shared sites taken as alike it has space group C2/c, and 16 symmetry operations map the cell on itself. Symmetry leaves 112 distinct ones, and all were relaxed.

The mean cell, in Å and degrees: a 7.872, b 14.014, c 14.009, α 69.5, β 89.7, γ 89.8
Its other atoms, in fractional coordinates:
Cs 0.002 0.875 0.375
Cs 0.996 0.623 0.122
Cs 0.504 0.625 0.626
Cs 0.495 0.372 0.373
Cs 0.002 0.375 0.879
Cs 0.999 0.127 0.624
Cs 0.502 0.130 0.122
Cs 0.498 0.872 0.879
Br 0.711 0.102 0.890
Br 0.004 0.868 0.882
Br 0.792 0.858 0.145
Br 0.793 0.899 0.609
Br 0.000 0.633 0.618
Br 0.711 0.638 0.857
Br 0.290 0.900 0.109
Br 0.496 0.628 0.115
Br 0.204 0.641 0.351
Br 0.217 0.601 0.892
Br 0.502 0.372 0.884
Br 0.282 0.363 0.143
Br 0.706 0.598 0.393
Br 0.000 0.365 0.383
Br 0.791 0.357 0.652
Br 0.778 0.397 0.111
Br 0.996 0.135 0.117
Br 0.713 0.140 0.351
Br 0.293 0.398 0.609
Br 0.500 0.135 0.615
Br 0.213 0.144 0.852
Br 0.214 0.103 0.386
Br 0.503 0.865 0.385
Br 0.294 0.859 0.648
The shared sites:
1 0.499 0.749 0.250
2 0.501 0.251 0.751
3 0.500 0.500 0.999
4 0.501 0.001 0.501
5 0.000 0.002 0.000
6 0.001 0.749 0.751
7 0.999 0.498 0.501
8 0.000 0.251 0.249

Each line gives the elements on the shared sites in that order, the space group before relaxing if it isn't P1, the number of arrangements that symmetry makes the same as this one, the relaxed volume in Å³/atom, and the energy in meV per atom above the lowest state of Cs8Sr2Mn2HgPb3Br24 that the search found. These are the 100 lowest of the 112, in no order.

Pb Pb Hg Sr Pb Mn Sr Mn, P-1, ×8, 36.20, +7.2
Sr Hg Mn Sr Pb Mn Pb Pb, ×16, 36.16, +8.3
Sr Pb Pb Mn Hg Pb Sr Mn, ×16, 36.20, +8.5
Hg Pb Pb Mn Sr Mn Sr Pb, ×16, 36.11, +11.6
Mn Pb Sr Hg Pb Mn Pb Sr, ×16, 36.45, +8.8
Sr Pb Mn Mn Hg Pb Sr Pb, ×16, 36.08, +8.4
Sr Pb Hg Pb Sr Mn Mn Pb, ×16, 36.42, +10.1
Mn Sr Pb Hg Mn Pb Sr Pb, ×16, 36.16, +8.2
Sr Hg Pb Sr Pb Mn Pb Mn, ×16, 36.10, +9.0
Pb Mn Sr Pb Hg Pb Mn Sr, ×16, 36.05, +8.4
Sr Pb Sr Mn Pb Mn Pb Hg, ×16, 36.10, +10.1
Pb Mn Mn Pb Hg Sr Sr Pb, ×16, 36.51, +9.7
Mn Sr Pb Pb Mn Hg Sr Pb, ×16, 36.16, +8.3
Pb Pb Pb Mn Hg Sr Mn Sr, P-1, ×8, 36.11, +8.5
Sr Hg Pb Mn Pb Sr Pb Mn, ×16, 36.15, +9.1
Mn Mn Sr Sr Hg Pb Pb Pb, P-1, ×8, 36.17, +5.8
Mn Sr Hg Sr Pb Pb Pb Mn, ×16, 36.40, +8.6
Sr Pb Mn Sr Hg Pb Mn Pb, ×16, 36.12, +9.6
Mn Mn Pb Hg Sr Sr Pb Pb, ×16, 36.29, +11.3
Sr Hg Mn Mn Pb Sr Pb Pb, P-1, ×8, 36.35, +10.0
Pb Sr Pb Mn Sr Pb Mn Hg, ×16, 36.39, +9.0
Sr Sr Mn Pb Pb Mn Pb Hg, ×16, 36.15, +9.5
Sr Pb Hg Mn Pb Mn Pb Sr, ×16, 36.06, +11.1
Sr Mn Hg Pb Pb Sr Pb Mn, ×16, 36.41, +11.0
Pb Hg Sr Sr Pb Pb Mn Mn, ×16, 36.46, +11.4
Hg Mn Sr Pb Pb Mn Pb Sr, ×16, 36.12, +8.2
Pb Mn Pb Sr Hg Pb Sr Mn, ×16, 36.41, +8.3
Pb Hg Sr Pb Pb Sr Mn Mn, ×16, 36.35, +10.5
Sr Mn Hg Sr Pb Pb Pb Mn, ×16, 36.40, +8.4
Mn Pb Sr Hg Pb Pb Sr Mn, ×16, 36.41, +8.7
Sr Pb Pb Pb Hg Mn Sr Mn, ×16, 36.26, +10.4
Sr Pb Mn Pb Hg Mn Sr Pb, ×16, 36.10, +9.5
Sr Mn Mn Pb Hg Sr Pb Pb, ×16, 36.33, +11.7
Mn Sr Hg Pb Pb Sr Pb Mn, ×16, 36.43, +11.4
Hg Pb Sr Sr Pb Pb Mn Mn, ×16, 36.41, +11.4
Mn Mn Sr Pb Hg Sr Pb Pb, ×16, 36.15, +7.4
Sr Pb Pb Hg Mn Sr Mn Pb, ×16, 36.08, +9.2
Mn Hg Pb Pb Sr Pb Mn Sr, ×16, 36.09, +10.3
Mn Pb Sr Pb Sr Hg Mn Pb, ×16, 36.12, +10.1
Pb Mn Hg Pb Sr Sr Mn Pb, ×16, 36.15, +8.8
Pb Hg Pb Mn Sr Mn Sr Pb, ×16, 36.11, +11.4
Pb Mn Sr Sr Pb Mn Pb Hg, P-1, ×8, 36.13, +10.6
Pb Sr Mn Pb Hg Pb Mn Sr, ×16, 36.12, +9.6
Hg Pb Sr Mn Pb Pb Sr Mn, ×16, 36.10, +10.0
Mn Mn Pb Sr Sr Hg Pb Pb, ×16, 36.07, +9.2
Pb Mn Mn Pb Pb Hg Sr Sr, ×16, 36.47, +9.7
Hg Sr Pb Pb Mn Sr Mn Pb, P-1, ×8, 36.20, +7.3
Pb Mn Pb Hg Sr Pb Mn Sr, ×16, 36.13, +8.9
Pb Sr Pb Pb Sr Mn Mn Hg, ×16, 36.38, +11.5
Pb Hg Pb Mn Sr Sr Mn Pb, ×16, 36.41, +9.3
Pb Mn Sr Sr Pb Hg Pb Mn, P-1, ×8, 36.08, +9.9
Pb Hg Mn Sr Pb Pb Mn Sr, ×16, 36.40, +9.0
Hg Sr Mn Mn Pb Sr Pb Pb, P-1, ×8, 36.36, +9.9
Pb Sr Mn Pb Hg Mn Sr Pb, ×16, 36.15, +8.8
Pb Pb Sr Mn Hg Sr Mn Pb, ×16, 36.12, +8.2
Pb Mn Pb Hg Sr Mn Sr Pb, ×16, 36.39, +9.5
Mn Sr Mn Sr Pb Pb Pb Hg, ×16, 36.33, +10.6
Mn Mn Pb Sr Hg Pb Pb Sr, ×16, 36.16, +7.4
Sr Mn Sr Pb Hg Mn Pb Pb, ×16, 36.41, +9.3
Hg Sr Pb Mn Pb Sr Pb Mn, ×16, 36.17, +9.1
Pb Pb Mn Mn Pb Sr Sr Hg, ×16, 36.15, +9.0
Sr Mn Mn Pb Pb Sr Pb Hg, ×16, 36.34, +10.9
Pb Sr Mn Pb Hg Sr Mn Pb, ×16, 36.13, +9.6
Mn Pb Mn Pb Hg Sr Sr Pb, ×16, 36.56, +9.7
Pb Mn Pb Sr Sr Pb Mn Hg, ×16, 36.12, +9.9
Mn Pb Sr Pb Hg Pb Mn Sr, ×16, 36.03, +8.5
Mn Pb Mn Pb Sr Sr Hg Pb, ×16, 36.46, +9.7
Pb Sr Mn Pb Pb Hg Sr Mn, ×16, 36.03, +8.3
Pb Hg Mn Mn Pb Pb Sr Sr, ×16, 36.27, +11.2
Sr Pb Pb Pb Sr Mn Mn Hg, ×16, 36.38, +11.6
Sr Sr Mn Mn Hg Pb Pb Pb, P-1, ×8, 36.05, +8.7
Sr Mn Sr Pb Pb Hg Pb Mn, ×16, 36.13, +9.6
Pb Mn Pb Pb Sr Mn Sr Hg, P-1, ×8, 36.12, +8.5
Mn Pb Pb Hg Sr Pb Mn Sr, ×16, 36.10, +9.1
Mn Pb Hg Pb Sr Mn Sr Pb, ×16, 36.38, +9.4
Pb Sr Hg Pb Sr Mn Mn Pb, ×16, 36.43, +10.0
Mn Sr Sr Pb Pb Pb Hg Mn, ×16, 36.42, +9.4
Pb Mn Sr Pb Pb Hg Sr Mn, ×16, 36.12, +9.6
Sr Sr Pb Hg Mn Pb Mn Pb, P-1, ×8, 36.11, +9.6
Pb Mn Sr Mn Pb Pb Hg Sr, ×16, 36.22, +10.6
Mn Hg Sr Pb Sr Mn Pb Pb, ×16, 36.13, +9.6
Mn Pb Sr Pb Mn Sr Hg Pb, ×16, 36.03, +8.4
Pb Mn Pb Pb Sr Sr Mn Hg, ×16, 36.15, +8.3
Sr Sr Hg Mn Pb Pb Pb Mn, ×16, 36.00, +9.5
Sr Mn Pb Pb Sr Mn Hg Pb, ×16, 36.46, +9.2
Pb Sr Pb Mn Hg Pb Sr Mn, ×16, 36.17, +8.8
Pb Mn Sr Pb Sr Hg Mn Pb, ×16, 36.15, +9.9
Sr Mn Mn Sr Pb Pb Pb Hg, ×16, 36.28, +10.7
Hg Pb Mn Sr Pb Pb Mn Sr, ×16, 36.37, +9.0
Mn Pb Sr Mn Pb Sr Pb Hg, ×16, 36.48, +10.3
Sr Pb Sr Mn Hg Mn Pb Pb, ×16, 36.11, +9.0
Sr Pb Pb Mn Sr Pb Mn Hg, ×16, 36.43, +9.0
Mn Sr Pb Mn Sr Pb Hg Pb, ×16, 36.40, +10.4
Sr Sr Pb Pb Mn Hg Mn Pb, P-1, ×8, 36.34, +10.7
Mn Sr Sr Pb Hg Mn Pb Pb, ×16, 36.40, +9.4
Mn Mn Pb Pb Hg Sr Pb Sr, P-1, ×8, 36.10, +11.5
Pb Mn Sr Hg Pb Pb Sr Mn, ×16, 36.42, +8.5
Mn Sr Mn Pb Pb Sr Pb Hg, ×16, 36.46, +10.6
Mn Hg Sr Pb Sr Pb Mn Pb, ×16, 36.05, +11.2
Mn Pb Pb Sr Hg Pb Sr Mn, ×16, 36.43, +8.7

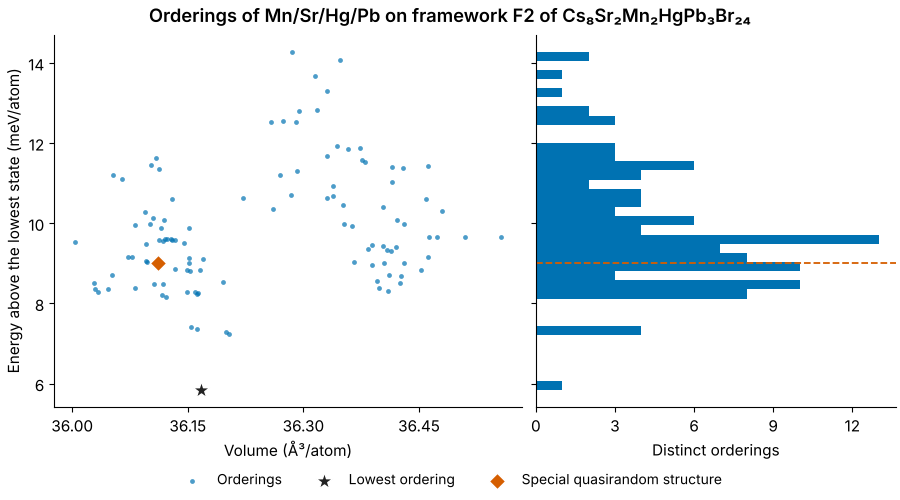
The 112 distinct orderings of Mn/Sr/Hg/Pb in the 40-atom cell of framework F2 lie from +5.8 to +14.3 meV/atom once relaxed. The special quasirandom structure lies at +9.0. The mean over all arrangements is +9.9.
